# Permittivity and Born charges: Ga3CoCl6, polymorph S1

The nominal charges in Ga3CoCl6 are Ga +1, Co +3 and Cl -1.

## The electrons' response

A steady field polarises the electrons while the nuclei stay where they are. Density-functional perturbation theory gives that response, local fields included, here in r²SCAN in our DFT code, starting from a mesh of 4×4×4 k-points. The cell is the one that was relaxed for the vibrations, in r²SCAN+rVV10, and the axes are its Cartesian ones. The gap in this run is 2.07 eV.

It returned the following, as our script lays it out, with the sites numbered from 0 in the order Cl1, Cl2, Cl3, Cl4, Cl5, Cl6, Co1, Ga1, Ga2, Ga3.

```
  ε∞ (high-frequency dielectric tensor):
        5.012013    -0.000000     0.000000
        0.000000     5.012013     0.000000
        0.000000    -0.000000     4.425888
  Born effective charges Z* (e; rows j = field, columns β = displacement):
    site 0:
         -1.634837    -0.431396    -0.624537
         -0.543837    -0.763258    -0.090294
         -0.609834    -0.100680    -1.562611
    site 1:
         -1.403441     0.677433     0.390466
          0.564992    -0.994653    -0.495718
          0.392108    -0.477792    -1.562611
    site 2:
         -0.558864    -0.077376     0.234071
         -0.189817    -1.839230     0.586012
          0.217726     0.578471    -1.562611
    site 3:
         -0.480289     0.049569     0.115810
          0.264533    -2.126507     0.844334
         -0.089147     0.579927    -0.691916
    site 4:
         -1.578942    -0.898841    -0.789120
         -0.683877    -1.027853    -0.321873
         -0.457658    -0.367167    -0.691916
    site 5:
         -1.850963     0.526826     0.673310
          0.741790    -0.755833    -0.522461
          0.546805    -0.212760    -0.691916
    site 6:
         -0.727488    -0.311741    -0.000000
          0.311741    -0.727488     0.000000
         -0.000000     0.000000    -0.366842
    site 7:
          2.419172     0.248797    -0.072377
         -0.061553     3.070710    -0.611867
          0.578326    -0.205931     2.376808
    site 8:
          2.988905     0.390488     0.566081
          0.080138     2.500977     0.243253
         -0.110821     0.603810     2.376808
    site 9:
          2.826746    -0.173760    -0.493704
         -0.484110     2.663136     0.368614
         -0.467505    -0.397879     2.376808
  Z* charge neutrality: 0.00230779 e pre-enforcement
  ε∞ is read to err by 0.008585, Z* by 0.003094 e
```

This build chooses its own k-points for the field. Its relative estimates, times the values, put the error of ε∞ at 0.00859 and that of the charges at 0.00309 e.

The principal values of the electronic permittivity ε∞ are 4.426, 5.012 and 5.012, with a mean of 4.817. Their square roots, 2.104, 2.239 and 2.239, are the refractive indices well below the gap and above the vibrations.

## Born charges

A Born charge Z*(αβ) is the dipole along α that appears for each Å that the atom moves along β, which is also the force along β in a field along α. The charges have to sum to zero over the cell. Our DFT code's raw ones missed that by 0.0023 e, which it took off itself. The printed tensors come to the following in e, for one atom of each site:

| Site | Atoms | Mean | Principal values of the symmetric part |
| --- | --- | --- | --- |
| Cl1 | 3 | -1.320 | -2.33 -1.12 -0.51 |
| Cl4 | 3 | -1.100 | -2.43 -0.51 -0.35 |
| Co1 | 1 | -0.607 | -0.73 -0.73 -0.37 |
| Ga1 | 3 | 2.622 | 2.01 2.60 3.26 |

The mean Born charges are -1.21 on Cl (nominally -1), -0.61 on Co (nominally +3) and +2.62 on Ga (nominally +1). A Born charge differs from the ion's own charge because electrons shift along the bonds as their lengths change. The nominal charges are only those assumed for the formula, and needn't be the ions' own.

## The lattice's part

In a slow field the ions move too, along the modes that were calculated for the vibrations at Γ. A mode with the mass-weighted eigenvector e has the dipole p(α) = Σ Z*(αβ) e(β)/√m, summed over the atoms, and adds 4π(e²/4πε₀) p(α) p(β)/(V ω²) to the permittivity, where e²/4πε₀ = 14.400 eV Å.

For the mode that adds most, at 223 cm⁻¹ (E), |p|² is 0.41527 e²/amu, summed over its partners, ω² is 0.18253 eV/Å²/amu and V is 211.97 Å³. So it adds 4π × 14.400 × 0.41527/(211.97 × 0.18253) = 1.942 to the trace, or 0.647 to the mean. All the real modes that carry a dipole follow.

| cm⁻¹ | Symmetry | Dipole p (e/√amu) | Δε xx | yy | zz | yz | xz | xy | Mean |
| --- | --- | --- | --- | --- | --- | --- | --- | --- | --- |
| 82.9 | A | 0.0000 0.0000 0.0943 | 0.000 | 0.000 | 0.300 | 0.000 | 0.000 | 0.000 | 0.100 |
| 98.2 | E | -0.0013 -0.0387 0.0000; -0.0387 0.0013 0.0000 | 0.036 | 0.036 | 0.000 | 0.000 | 0.000 | 0.000 | 0.024 |
| 109.5 | A | 0.0000 0.0000 0.0494 | 0.000 | 0.000 | 0.047 | 0.000 | 0.000 | 0.000 | 0.016 |
| 123.9 | E | 0.0693 -0.0505 0.0000; 0.0505 0.0693 0.0000 | 0.111 | 0.111 | 0.000 | 0.000 | 0.000 | 0.000 | 0.074 |
| 137.1 | E | 0.2141 -0.0963 0.0000; 0.0963 0.2141 0.0000 | 0.681 | 0.681 | 0.000 | 0.000 | 0.000 | 0.000 | 0.454 |
| 141.6 | A | 0.0000 0.0000 -0.3473 | 0.000 | 0.000 | 1.395 | 0.000 | 0.000 | 0.000 | 0.465 |
| 151.3 | E | 0.0245 -0.1766 0.0000; -0.1766 -0.0245 0.0000 | 0.322 | 0.322 | 0.000 | 0.000 | 0.000 | 0.000 | 0.215 |
| 165.6 | A | 0.0000 0.0000 -0.1231 | 0.000 | 0.000 | 0.128 | 0.000 | 0.000 | 0.000 | 0.043 |
| 207.4 | E | 0.0923 -0.3442 0.0000; 0.3442 0.0923 0.0000 | 0.685 | 0.685 | 0.000 | 0.000 | 0.000 | 0.000 | 0.457 |
| 216.4 | A | 0.0000 0.0000 0.0620 | 0.000 | 0.000 | 0.019 | 0.000 | 0.000 | 0.000 | 0.006 |
| 222.8 | E | -0.3827 -0.2473 0.0000; 0.2473 -0.3827 0.0000 | 0.971 | 0.971 | 0.000 | 0.000 | 0.000 | 0.000 | 0.647 |
| 229.4 | A | 0.0000 0.0000 -0.4626 | 0.000 | 0.000 | 0.944 | 0.000 | 0.000 | 0.000 | 0.315 |
| 266.3 | A | 0.0000 0.0000 -0.2965 | 0.000 | 0.000 | 0.288 | 0.000 | 0.000 | 0.000 | 0.096 |
| 275.5 | E | 0.3223 -0.0184 0.0000; -0.0184 -0.3223 0.0000 | 0.319 | 0.319 | 0.000 | 0.000 | 0.000 | 0.000 | 0.212 |
| 286.7 | E | 0.2999 -0.1026 0.0000; -0.1026 -0.2999 0.0000 | 0.284 | 0.284 | 0.000 | 0.000 | 0.000 | 0.000 | 0.189 |
| 311.5 | A | 0.0000 0.0000 0.2061 | 0.000 | 0.000 | 0.102 | 0.000 | 0.000 | 0.000 | 0.034 |
| 318.3 | E | -0.1278 0.3279 0.0000; -0.3279 -0.1278 0.0000 | 0.284 | 0.284 | 0.000 | 0.000 | 0.000 | 0.000 | 0.189 |
| 340.5 | A | 0.0000 0.0000 0.2736 | 0.000 | 0.000 | 0.150 | 0.000 | 0.000 | 0.000 | 0.050 |

With ε∞, the static permittivity is:

```
8.705  0.000  0.000
0.000  8.705  0.000
0.000  0.000  7.799
```

Its principal values are 7.80, 8.70 and 8.70, with a mean of 8.40, of which the lattice gives 43%. It is the value at fixed cell shape, harmonic and at 0 K.

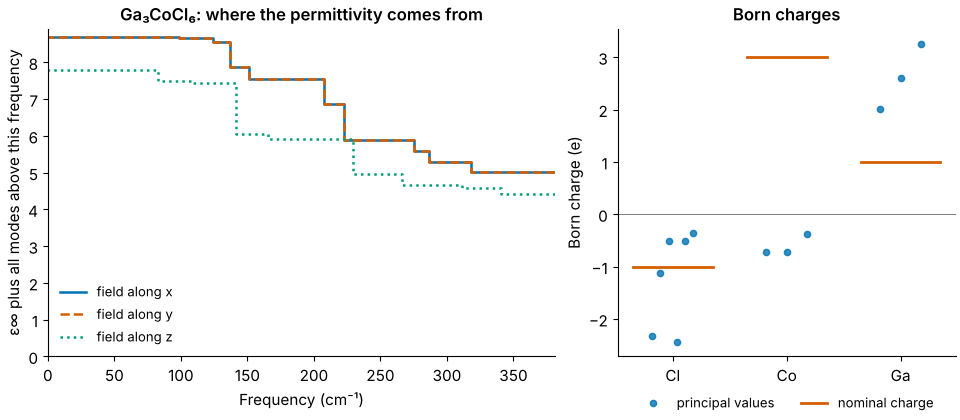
Left: the diagonal entries of the permittivity of polymorph S1 of Ga3CoCl6, as ε∞ plus what each real polar mode adds, summed from the highest mode down, so that they reach the static values at zero frequency. Right: the three principal values of the Born charge of each site, by element.

## Longitudinal modes

A long longitudinal wave of polarisation carries its own field, which stiffens it. For a wave along the unit vector q, the dynamical matrix gains 4π(e²/4πε₀) (q·p)(q·p)′/(V q·ε∞·q) between any two polar modes. The table has the polar modes' frequencies in cm⁻¹, in order, without that field and for waves along each axis. A row needn't be one mode throughout, since the field mixes them.

| No field | q along x | q along y | q along z |
| --- | --- | --- | --- |
| 82.9 | 82.9 | 82.9 | 84.3 |
| 98.2 | 98.2 | 98.2 | 98.2 |
| 98.2 | 98.4 | 98.4 | 98.2 |
| 109.5 | 109.5 | 109.5 | 109.7 |
| 123.9 | 123.9 | 123.9 | 123.9 |
| 123.9 | 124.4 | 124.4 | 123.9 |
| 137.1 | 137.1 | 137.1 | 137.1 |
| 137.1 | 141.2 | 141.2 | 137.1 |
| 141.6 | 141.6 | 141.6 | 151.3 |
| 151.3 | 151.3 | 151.3 | 151.3 |
| 151.3 | 154.8 | 154.8 | 153.9 |
| 165.6 | 165.6 | 165.6 | 168.4 |
| 207.4 | 207.4 | 207.4 | 207.4 |
| 207.4 | 211.8 | 211.8 | 207.4 |
| 216.4 | 216.4 | 216.4 | 216.5 |
| 222.8 | 222.8 | 222.8 | 222.8 |
| 222.8 | 229.4 | 229.4 | 222.8 |
| 229.4 | 241.5 | 241.5 | 246.5 |
| 266.3 | 266.3 | 266.3 | 275.5 |
| 275.5 | 275.5 | 275.5 | 275.5 |
| 275.5 | 280.1 | 280.1 | 279.5 |
| 286.7 | 286.7 | 286.7 | 286.7 |
| 286.7 | 298.6 | 298.6 | 286.7 |
| 311.5 | 311.5 | 311.5 | 316.3 |
| 318.3 | 318.3 | 318.3 | 318.3 |
| 318.3 | 337.8 | 337.8 | 318.3 |
| 340.5 | 340.5 | 340.5 | 350.2 |

The Lyddane–Sachs–Teller relation checks the bookkeeping: the product of the squared frequencies with the field, over that without it, has to equal ε(0)/ε∞ along q. Along x the product is 1.737, and 8.705/5.012 = 1.737. Along y the product is 1.737, and 8.705/5.012 = 1.737. Along z the product is 1.762, and 7.799/4.426 = 1.762.

Over all directions the highest polar vibration reaches 350 cm⁻¹, against 341 without the field.

## Error bars

The response was calculated again on the same structure in HSE06, from a mesh of 3×3×3, to see how much rests on the functional. That run printed:

```
  ε∞ (high-frequency dielectric tensor):
        4.717527    -0.000000     0.000000
        0.000000     4.717527     0.000000
        0.000000     0.000000     4.186184
  Born effective charges Z* (e; rows j = field, columns β = displacement):
    site 0:
        -1.66101   -0.42984   -0.68927
        -0.61124   -0.77681   -0.11160
        -0.61602   -0.08809   -1.59886
    site 1:
        -1.44866    0.73384    0.44128
         0.55244   -0.98916   -0.54112
         0.38430   -0.48944   -1.59886
    site 2:
        -0.54706   -0.03190    0.24798
        -0.21330   -1.89076    0.65272
         0.23172    0.57753   -1.59886
    site 3:
        -0.49086    0.04359    0.11549
         0.31779   -2.25031    0.87088
        -0.09576    0.63008   -0.72359
    site 4:
        -1.65397   -0.98931   -0.81195
        -0.71511   -1.08721   -0.33542
        -0.49779   -0.39797   -0.72359
    site 5:
        -1.96693    0.53442    0.69646
         0.80862   -0.77424   -0.53546
         0.59355   -0.23211   -0.72359
    site 6:
        -0.43788   -0.28009   -0.00000
         0.28009   -0.43788   -0.00000
        -0.00000    0.00000   -0.14923
    site 7:
         2.47133    0.22491   -0.07506
        -0.05462    2.99958   -0.62695
         0.57308   -0.16285    2.37219
    site 8:
         2.94125    0.32593    0.58048
         0.04640    2.52965    0.24847
        -0.14551    0.57772    2.37219
    site 9:
         2.79377   -0.13154   -0.50542
        -0.41107    2.67713    0.37847
        -0.42757   -0.41487    2.37219
  Z* charge neutrality: 1.076e-1 e pre-enforcement
  solved inside a basis spanned on kpoints, on 4×4×4 k-points, its susceptibility summed on 8×8×8: ε∞ is read to err by 4.4e-2, Z* by 1.3e-1 e
```

Its mean ε∞ is 4.5404, and its Born charges differ from the first run's by at most 0.290 e. Our DFT code puts this run's own error in ε∞ at 0.044.

The mean of ε∞ is 4.82 ± 0.01. Worked out again, it changes by 0.009 with ε∞ raised by the program's estimate of its error. With the field's response in HSE06 instead it is 4.54, which the error bar leaves out.

The mean static permittivity is 8.40 ± 0.02. Worked out again, it changes by 0.012 with every frequency raised by 0.15%, as the tests moved the first frozen mode, with its noise added in quadrature; by 0.007 with the Born charges raised by the program's estimate of their error; by 0.009 with ε∞ raised by the program's estimate of its error. In quadrature those give 0.016. With the field's response in HSE06 instead it is 8.24, which the error bar leaves out.

The error bars are numerical, and rounded up. They leave out the functional's own error, which is usually the larger, and all effects of temperature.

```
Our DFT code, r²SCAN, ε∞ and the Born charges: 10 atoms (R3 at rest), 4×4×4 k-points, 500 eV, 10 s on 16 CPU threads (Intel(R) Xeon(R) Processor @ 2.30GHz)
Our DFT code, HSE06, ε∞ and the Born charges: 10 atoms (R3 at rest), 3×3×3 k-points, 500 eV, 13.4 min on 16 CPU threads (Intel(R) Xeon(R) Processor)
```

## Limits

The static value is harmonic, at 0 K and fixed cell shape, and leaves out any conduction by ions or electrons.
